# The search for the structures of Sn2B2OF8

The nominal charges in Sn2B2OF8 are Sn +2, B +3, O -2 and F -1. A search relaxed 32000 starts, in cells of up to 52 atoms, and found 2693 distinct states, numbered from the lowest. These energies come from a learned interatomic potential, not from DFT, and are for static structures at zero pressure. They are in meV per atom above the lowest state. A structure is given by its space group, its conventional cell in Å and degrees, and one atom of each site, with its Wyckoff position and fractional coordinates. Wave vectors and meshes refer to the primitive cell that was calculated, which isn't always the one printed. An atom's neighbours are those within 1.2 times the distance of its nearest, with each distance scaled by the two atoms' covalent radii, and any within the sum of those radii.

## The course of the search

Of the states, 24 lie within 5 meV/atom of the lowest, 133 within 10, 644 within 25, 1792 within 50 and 2625 within 100. After the first search, 3 more lineages each began from starts of their own, and then all were merged. Before the merger the first search ended at 0.0 meV/atom, and the others at 0.0, 0.0 and 0.0. Of the single starts from known types or random cells, 8 relaxed straight to the lowest state, or were merged with one that did; a search can also get there by changing other states. Within 50 meV/atom of it, starts reached 1787 states, 1359 of them only once and 125 twice. By the Chao1 estimate about 7324 more in that range were missed.

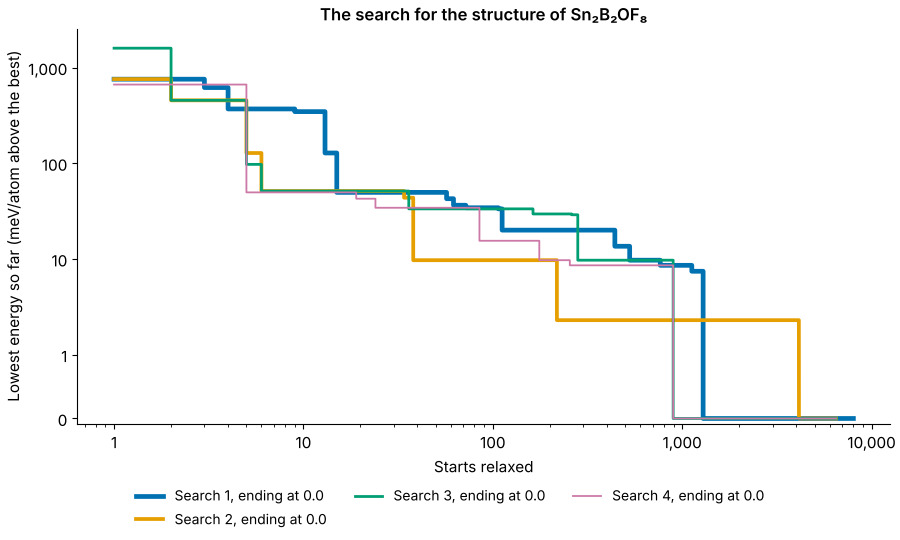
The lowest energy against the number of starts in 4 independent searches, which ended at 0.0, 0.0, 0.0 and 0.0 meV/atom above the lowest state. They were then merged, and 3,960 more starts, not shown, found nothing lower. The energy axis is linear up to 1 meV/atom and logarithmic above.

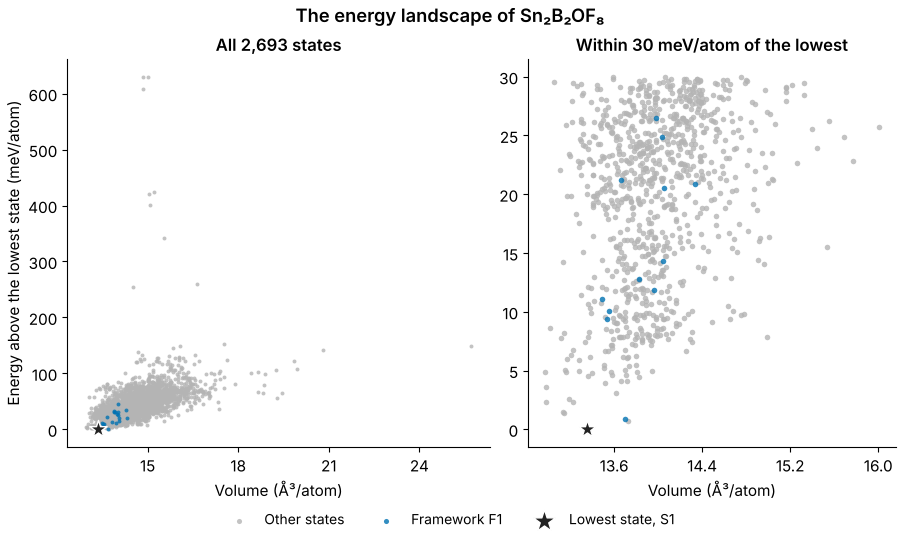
The energy and volume of the 2,693 states that the search relaxed fully, of which 918 lie within 30 meV/atom of the lowest. The lowest, S1, has space group P1 and 13.36 Å³/atom. Only the lower starts were followed to the end, so high states are under-counted. A framework's colour marks any state that loosely matches its geometry, in a cell of any size.

## The low-lying structures

S1, with 13 atoms in the cell that was calculated:
P1; a 4.751, b 6.577, c 6.737, α 112.5, β 110.4, γ 97.4
Sn 0.748 0.167 0.225
Sn 0.933 0.803 0.721
B 0.220 0.728 0.198
B 0.766 0.399 0.817
O 0.009 0.621 0.946
F 0.619 0.905 0.876
F 0.528 0.834 0.231
F 0.631 0.360 0.959
F 0.129 0.904 0.333
F 0.882 0.216 0.728
F 0.245 0.088 0.056
F 0.251 0.572 0.288
F 0.537 0.404 0.621
Sn has 3 or 4 O/F at 2.12–2.53 Å; B has 4 O/F at 1.38–1.46 Å.
Volume 13.36 Å³/atom. Energy 0.0 meV/atom.
By those neighbours, the Sn polyhedra share corners with one another and form chains; the B polyhedra share corners with one another and form isolated groups. All the bonds between cations and anions together form sheets.

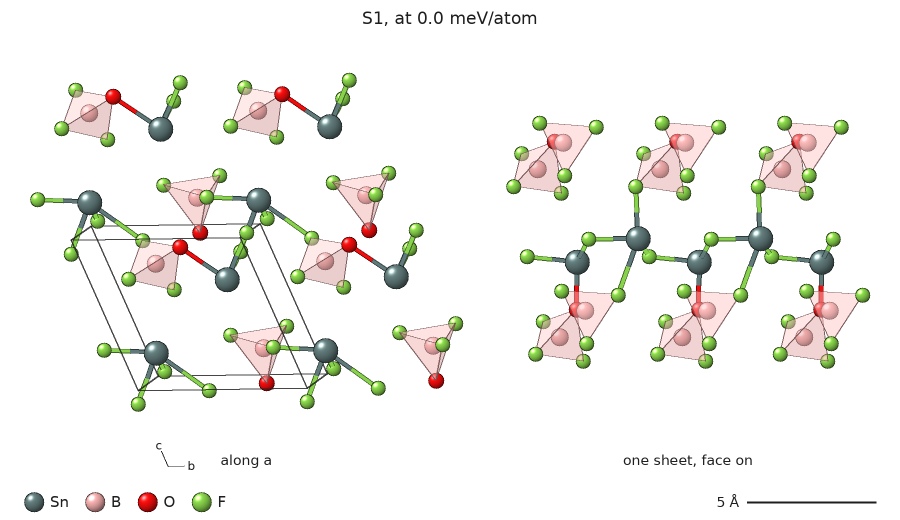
S1, at 0.0 meV/atom, seen along a (left) and as one sheet, face on (right), with its conventional cell outlined. Polyhedra are drawn round B.

S2, with 26 atoms in the cell that was calculated:
P-1; a 4.791, b 6.496, c 11.616, α 85.0, β 86.7, γ 82.8
Sn 2i 0.568 0.765 0.366
Sn 2i 0.116 0.662 0.120
B 2i 0.063 0.330 0.348
B 2i 0.326 0.202 0.164
O 2i 0.147 0.357 0.226
F 2i 0.973 0.771 0.283
F 2i 0.502 0.680 0.197
F 2i 0.777 0.420 0.364
F 2i 0.173 0.060 0.120
F 2i 0.535 0.093 0.233
F 2i 0.225 0.436 0.414
F 2i 0.080 0.124 0.390
F 2i 0.454 0.314 0.070
Sn has 3 or 4 O/F at 2.12–2.51 Å; B has 4 O/F at 1.38–1.45 Å.
Volume 13.73 Å³/atom. Energy +0.7 meV/atom.
By those neighbours, the Sn polyhedra share corners with one another and form chains; the B polyhedra share corners with one another and form isolated groups. All the bonds between cations and anions together form sheets.

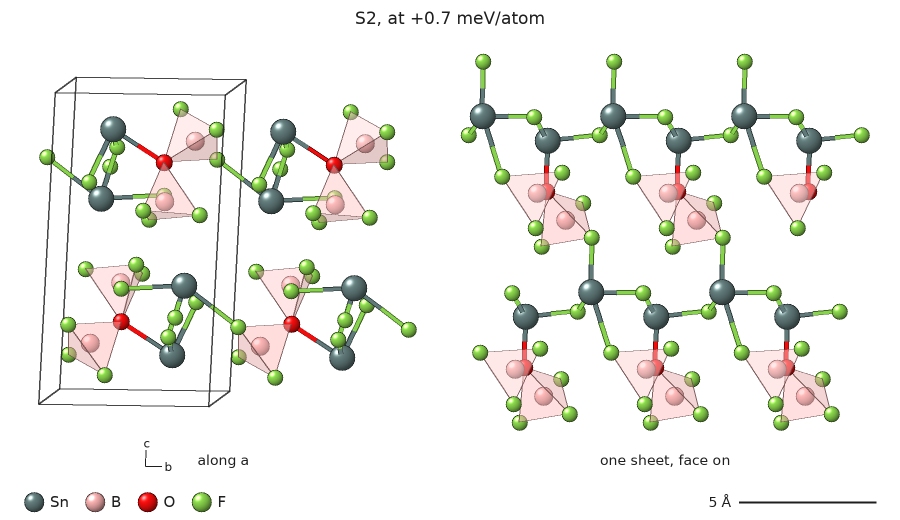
S2, at +0.7 meV/atom, seen along a (left) and as one sheet, face on (right), with its conventional cell outlined. Polyhedra are drawn round B.

S3, with 26 atoms in the cell that was calculated:
P1; a 6.737, b 7.005, c 8.790, α 108.7, β 91.1, γ 113.2
Sn 0.771 0.985 0.177
Sn 0.788 0.343 0.621
Sn 0.194 0.993 0.806
Sn 0.242 0.707 0.366
B 0.704 0.339 0.088
B 0.427 0.215 0.267
B 0.251 0.637 0.895
B 0.534 0.759 0.720
O 0.577 0.175 0.160
O 0.382 0.802 0.826
F 0.763 0.555 0.193
F 0.893 0.303 0.057
F 0.541 0.331 0.430
F 0.259 0.013 0.263
F 0.070 0.684 0.936
F 0.172 0.421 0.780
F 0.420 0.646 0.556
F 0.613 0.622 0.760
F 0.331 0.337 0.226
F 0.575 0.899 0.355
F 0.929 0.260 0.401
F 0.584 0.302 0.941
F 0.989 0.665 0.616
F 0.707 0.954 0.728
F 0.326 0.000 0.590
F 0.369 0.653 0.034
Sn has 3 or 4 O/F at 2.12–2.54 Å (uncounted ones from 2.60); B has 4 O/F at 1.38–1.48 Å.
Volume 13.70 Å³/atom. Energy +0.9 meV/atom.
By those neighbours, the Sn polyhedra share corners with one another and form chains; the B polyhedra share corners with one another and form isolated groups. All the bonds between cations and anions together form chains.

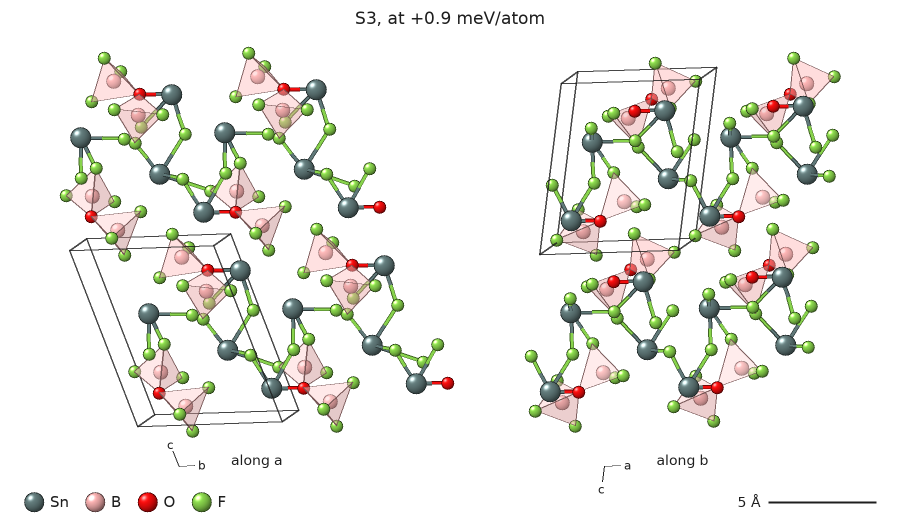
S3, at +0.9 meV/atom, seen along a (left) and along b (right), with its conventional cell outlined. Polyhedra are drawn round B.

S4, with 26 atoms in the cell that was calculated:
P1; a 4.677, b 6.733, c 11.581, α 87.6, β 86.4, γ 69.9
Sn 0.218 0.835 0.911
Sn 0.527 0.650 0.592
Sn 0.213 0.329 0.407
Sn 0.632 0.165 0.092
B 0.949 0.127 0.707
B 0.034 0.345 0.871
B 0.947 0.629 0.206
B 0.024 0.842 0.373
O 0.064 0.148 0.819
O 0.059 0.645 0.318
F 0.730 0.936 0.957
F 0.671 0.287 0.687
F 0.304 0.327 0.923
F 0.159 0.128 0.615
F 0.797 0.394 0.961
F 0.182 0.521 0.552
F 0.913 0.928 0.711
F 0.965 0.515 0.793
F 0.739 0.429 0.460
F 0.680 0.795 0.184
F 0.304 0.821 0.424
F 0.166 0.621 0.116
F 0.799 0.889 0.462
F 0.129 0.034 0.056
F 0.895 0.434 0.209
F 0.964 0.013 0.296
Sn has 3 or 4 O/F at 2.12–2.53 Å (uncounted ones from 2.61); B has 4 O/F at 1.38–1.46 Å.
Volume 13.15 Å³/atom. Energy +1.4 meV/atom.
By those neighbours, the Sn polyhedra share corners and edges with one another and form isolated groups and chains; the B polyhedra share corners with one another and form isolated groups. All the bonds between cations and anions together form chains.

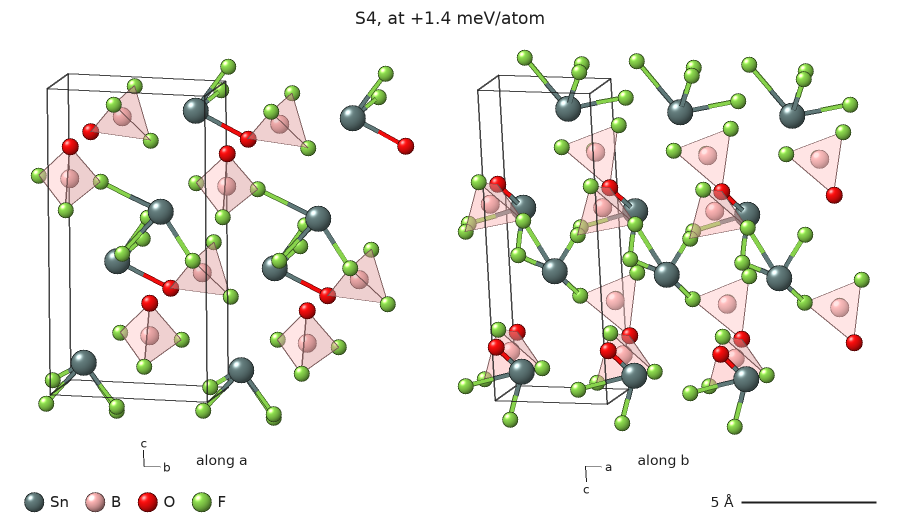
S4, at +1.4 meV/atom, seen along a (left) and along b (right), with its conventional cell outlined. Polyhedra are drawn round B.

S5, with 26 atoms in the cell that was calculated:
P1; a 4.669, b 6.573, c 11.252, α 86.2, β 85.7, γ 83.3
Sn 0.335 0.157 0.113
Sn 0.668 0.267 0.368
Sn 0.845 0.652 0.610
Sn 0.279 0.767 0.863
B 0.285 0.844 0.349
B 0.557 0.704 0.158
B 0.792 0.341 0.848
B 0.066 0.202 0.658
O 0.379 0.862 0.224
O 0.886 0.360 0.723
F 0.387 0.572 0.109
F 0.453 0.955 0.418
F 0.254 0.276 0.285
F 0.751 0.177 0.187
F 0.699 0.809 0.062
F 0.309 0.642 0.396
F 0.998 0.929 0.367
F 0.755 0.588 0.230
F 0.900 0.065 0.612
F 0.948 0.451 0.918
F 0.710 0.772 0.779
F 0.244 0.681 0.685
F 0.208 0.306 0.562
F 0.802 0.140 0.893
F 0.496 0.430 0.862
F 0.270 0.092 0.730
Sn has 3 or 4 O/F at 2.12–2.55 Å (uncounted ones from 2.59); B has 4 O/F at 1.38–1.46 Å.
Volume 13.13 Å³/atom. Energy +1.5 meV/atom.
By those neighbours, the Sn polyhedra share corners and edges with one another and form isolated groups and chains; the B polyhedra share corners with one another and form isolated groups. All the bonds between cations and anions together form chains and sheets.

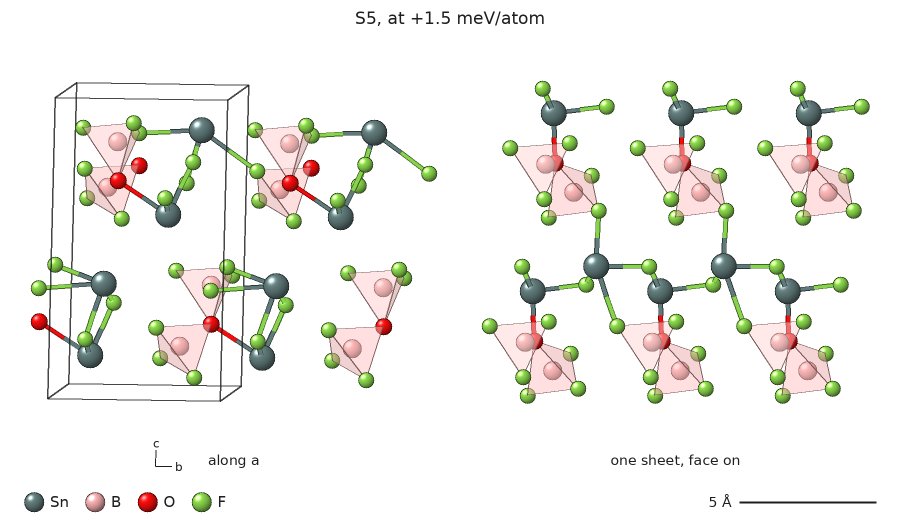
S5, at +1.5 meV/atom, seen along a (left) and as one sheet, face on (right), with its conventional cell outlined. Polyhedra are drawn round B.

S6, with 13 atoms in the cell that was calculated:
P1; a 4.611, b 6.575, c 6.711, α 61.7, β 70.7, γ 83.8
Sn 0.821 0.353 0.303
Sn 0.414 0.720 0.792
B 0.232 0.797 0.264
B 0.144 0.127 0.883
O 0.256 0.902 0.015
F 0.162 0.950 0.358
F 0.325 0.429 0.135
F 0.920 0.623 0.939
F 0.088 0.117 0.693
F 0.366 0.307 0.784
F 0.875 0.171 0.026
F 0.998 0.613 0.404
F 0.508 0.698 0.295
Sn has 3 or 5 O/F at 2.12–2.58 Å; B has 4 O/F at 1.39–1.46 Å.
Volume 12.98 Å³/atom. Energy +2.3 meV/atom.
By those neighbours, the Sn polyhedra share edges with one another and form isolated groups; the B polyhedra share corners with one another and form isolated groups. All the bonds between cations and anions together form sheets.

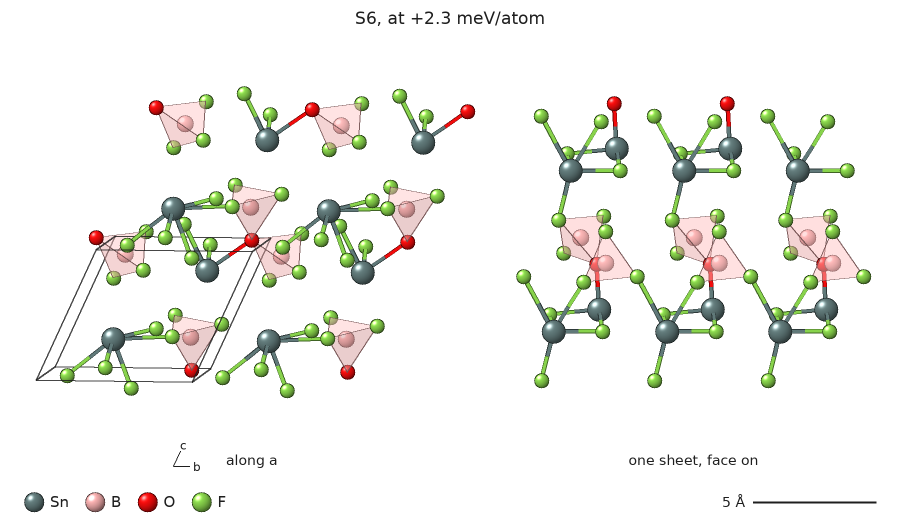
S6, at +2.3 meV/atom, seen along a (left) and as one sheet, face on (right), with its conventional cell outlined. Polyhedra are drawn round B.

S7, with 26 atoms in the cell that was calculated:
P1; a 4.700, b 6.552, c 11.298, α 86.1, β 85.5, γ 83.5
Sn 0.978 0.782 0.379
Sn 0.543 0.669 0.128
Sn 0.366 0.287 0.884
Sn 0.945 0.172 0.632
B 0.483 0.356 0.365
B 0.759 0.218 0.176
B 0.985 0.862 0.867
B 0.237 0.726 0.672
O 0.582 0.377 0.241
O 0.056 0.881 0.740
F 0.404 0.787 0.295
F 0.939 0.698 0.202
F 0.190 0.444 0.378
F 0.594 0.080 0.132
F 0.964 0.109 0.246
F 0.637 0.466 0.436
F 0.495 0.154 0.409
F 0.898 0.321 0.078
F 0.972 0.297 0.797
F 0.502 0.188 0.709
F 0.707 0.953 0.894
F 0.069 0.595 0.622
F 0.431 0.608 0.743
F 0.171 0.970 0.928
F 0.008 0.660 0.914
F 0.383 0.831 0.579
Sn has 3 or 4 O/F at 2.11–2.56 Å (uncounted ones from 2.58); B has 4 O/F at 1.38–1.47 Å.
Volume 13.23 Å³/atom. Energy +2.3 meV/atom.
By those neighbours, the Sn polyhedra share corners with one another and form chains; the B polyhedra share corners with one another and form isolated groups. All the bonds between cations and anions together form chains and sheets.

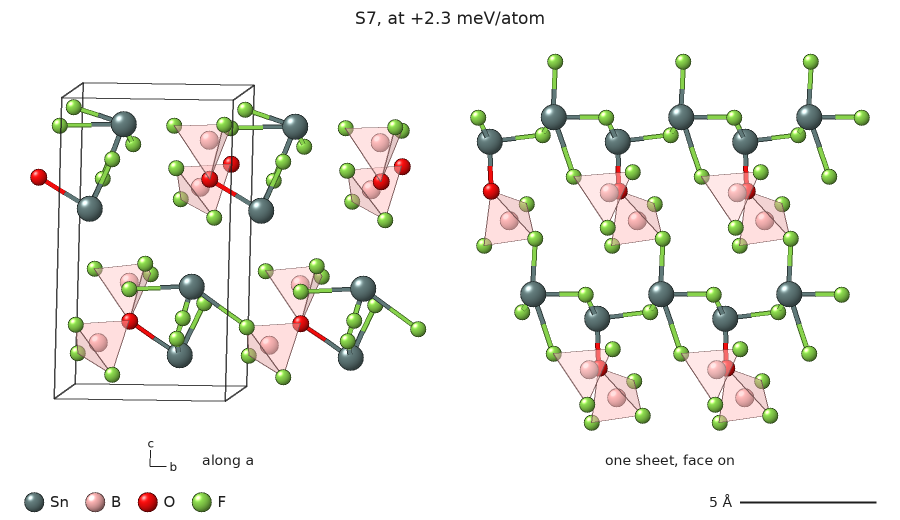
S7, at +2.3 meV/atom, seen along a (left) and as one sheet, face on (right), with its conventional cell outlined. Polyhedra are drawn round B.

S8, with 26 atoms in the cell that was calculated:
P1; a 4.684, b 6.742, c 11.573, α 87.1, β 86.1, γ 70.3
Sn 0.800 0.608 0.626
Sn 0.127 0.930 0.808
Sn 0.708 0.092 0.125
Sn 0.021 0.411 0.309
B 0.533 0.114 0.586
B 0.456 0.391 0.921
B 0.524 0.604 0.090
B 0.454 0.889 0.426
O 0.579 0.913 0.535
O 0.556 0.409 0.036
F 0.682 0.382 0.835
F 0.290 0.156 0.674
F 0.612 0.794 0.771
F 0.172 0.714 0.672
F 0.401 0.197 0.925
F 0.460 0.281 0.507
F 0.791 0.106 0.642
F 0.192 0.556 0.896
F 0.658 0.890 0.331
F 0.300 0.650 0.180
F 0.680 0.282 0.269
F 0.236 0.191 0.178
F 0.414 0.693 0.432
F 0.465 0.775 0.012
F 0.804 0.583 0.140
F 0.177 0.050 0.408
Sn has 3 or 4 O/F at 2.11–2.55 Å (uncounted ones from 2.59); B has 4 O/F at 1.38–1.47 Å.
Volume 13.19 Å³/atom. Energy +2.6 meV/atom.
By those neighbours, the Sn polyhedra share corners with one another and form chains; the B polyhedra share corners with one another and form isolated groups. All the bonds between cations and anions together form chains.

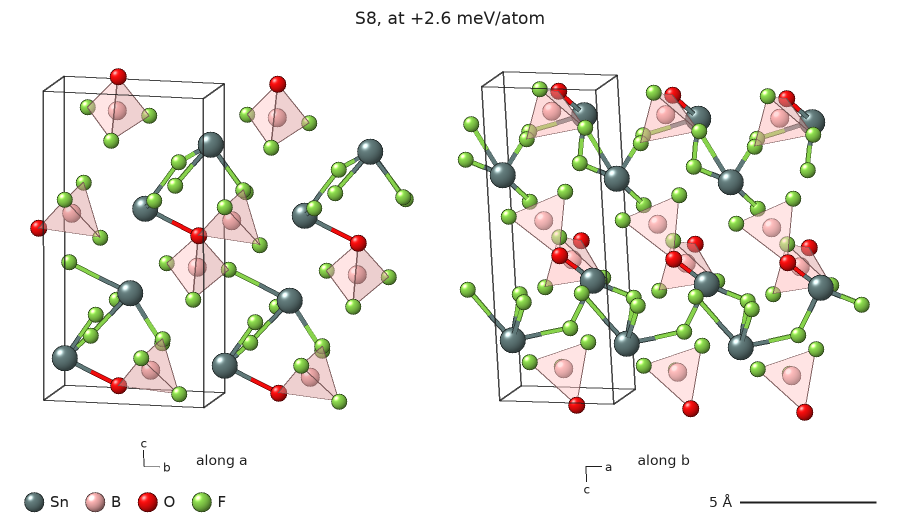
S8, at +2.6 meV/atom, seen along a (left) and along b (right), with its conventional cell outlined. Polyhedra are drawn round B.

S9, with 52 atoms in the cell that was calculated:
P1; a 4.769, b 6.831, c 22.327, α 90.0, β 95.4, γ 102.0
Sn 0.472 0.218 0.916
Sn 0.085 0.644 0.881
Sn 0.004 0.673 0.668
Sn 0.618 0.100 0.634
Sn 0.570 0.120 0.430
Sn 0.168 0.537 0.383
Sn 0.952 0.771 0.165
Sn 0.560 0.192 0.126
B 0.687 0.922 0.769
B 0.593 0.278 0.757
B 0.239 0.386 0.524
B 0.129 0.733 0.508
B 0.628 0.025 0.263
B 0.543 0.380 0.249
B 0.154 0.468 0.016
B 0.062 0.824 0.004
O 0.128 0.641 0.981
O 0.662 0.096 0.733
O 0.209 0.553 0.486
O 0.604 0.195 0.226
F 0.741 0.964 0.830
F 0.095 0.337 0.892
F 0.646 0.519 0.894
F 0.937 0.912 0.954
F 0.840 0.415 0.779
F 0.403 0.238 0.801
F 0.445 0.767 0.758
F 0.396 0.394 0.998
F 0.284 0.433 0.584
F 0.628 0.793 0.645
F 0.179 0.974 0.647
F 0.466 0.364 0.707
F 0.371 0.875 0.532
F 0.935 0.692 0.551
F 0.913 0.313 0.005
F 0.929 0.847 0.751
F 0.683 0.082 0.324
F 0.189 0.237 0.401
F 0.738 0.414 0.402
F 0.004 0.817 0.457
F 0.790 0.501 0.279
F 0.323 0.345 0.286
F 0.385 0.872 0.255
F 0.486 0.313 0.508
F 0.206 0.511 0.077
F 0.571 0.886 0.141
F 0.121 0.072 0.142
F 0.462 0.484 0.198
F 0.311 0.960 0.027
F 0.872 0.786 0.049
F 0.001 0.226 0.513
F 0.867 0.946 0.248
Sn has 3 or 4 O/F at 2.10–2.51 Å (uncounted ones from 2.56); B has 4 O/F at 1.38–1.46 Å.
Volume 13.62 Å³/atom. Energy +3.1 meV/atom.
By those neighbours, the Sn polyhedra share corners with one another and form chains; the B polyhedra share corners with one another and form isolated groups. All the bonds between cations and anions together form chains.

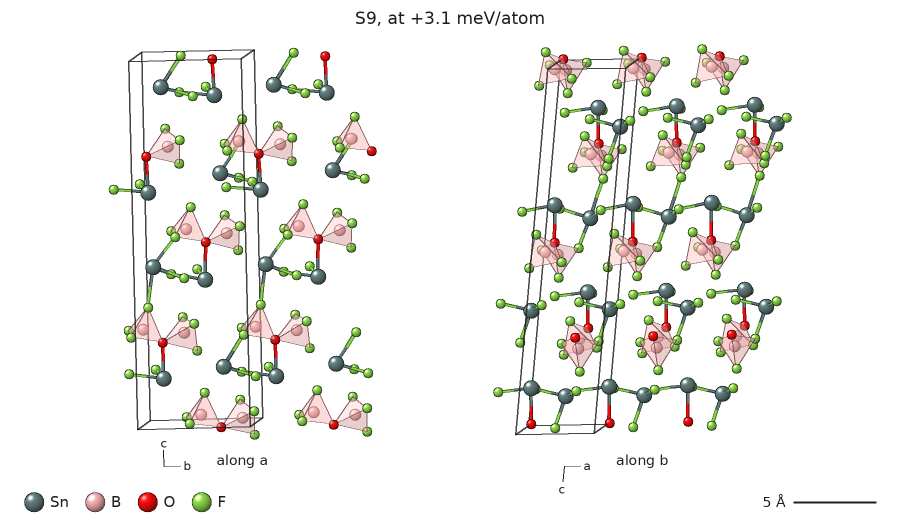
S9, at +3.1 meV/atom, seen along a (left) and along b (right), with its conventional cell outlined. Polyhedra are drawn round B.

S10, with 26 atoms in the cell that was calculated:
P1; a 4.600, b 6.559, c 11.303, α 86.3, β 85.2, γ 84.2
Sn 0.879 0.783 0.385
Sn 0.540 0.671 0.132
Sn 0.388 0.286 0.885
Sn 0.980 0.171 0.633
B 0.483 0.358 0.367
B 0.766 0.220 0.177
B 0.990 0.861 0.868
B 0.261 0.724 0.675
O 0.588 0.378 0.243
O 0.080 0.882 0.742
F 0.458 0.790 0.303
F 0.963 0.696 0.204
F 0.190 0.440 0.381
F 0.592 0.089 0.128
F 0.962 0.103 0.248
F 0.644 0.472 0.438
F 0.507 0.156 0.413
F 0.918 0.324 0.082
F 0.981 0.296 0.800
F 0.510 0.192 0.707
F 0.700 0.944 0.888
F 0.085 0.596 0.625
F 0.455 0.606 0.746
F 0.161 0.974 0.935
F 0.015 0.659 0.914
F 0.417 0.829 0.582
Sn has 3 or 5 O/F at 2.11–2.57 Å (uncounted ones from 2.66); B has 4 O/F at 1.39–1.47 Å.
Volume 12.98 Å³/atom. Energy +3.6 meV/atom.
By those neighbours, the Sn polyhedra share corners and edges with one another and form isolated groups and chains; the B polyhedra share corners with one another and form isolated groups. All the bonds between cations and anions together form sheets.

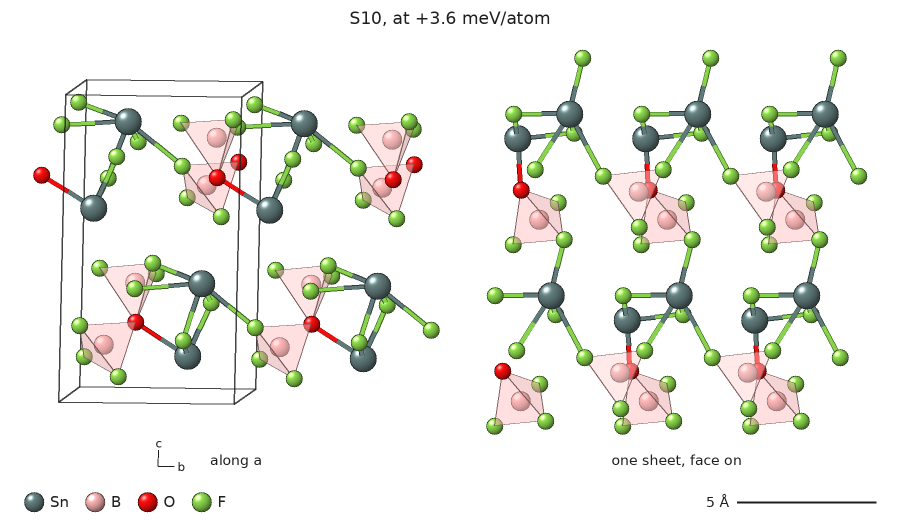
S10, at +3.6 meV/atom, seen along a (left) and as one sheet, face on (right), with its conventional cell outlined. Polyhedra are drawn round B.

S11, with 52 atoms in the cell that was calculated:
P1; a 4.731, b 6.817, c 22.375, α 90.0, β 84.4, γ 78.1
Sn 0.582 0.787 0.082
Sn 0.082 0.359 0.119
Sn 0.005 0.326 0.332
Sn 0.618 0.896 0.365
Sn 0.570 0.879 0.569
Sn 0.166 0.461 0.616
Sn 0.944 0.230 0.834
Sn 0.552 0.808 0.874
B 0.687 0.076 0.231
B 0.590 0.718 0.243
B 0.240 0.611 0.476
B 0.126 0.265 0.492
B 0.621 0.976 0.737
B 0.532 0.621 0.751
B 0.155 0.530 0.984
B 0.053 0.175 0.996
O 0.119 0.358 0.019
O 0.660 0.901 0.266
O 0.207 0.445 0.514
O 0.594 0.806 0.774
F 0.739 0.036 0.170
F 0.023 0.673 0.107
F 0.629 0.475 0.105
F 0.923 0.087 0.045
F 0.842 0.577 0.224
F 0.413 0.757 0.197
F 0.445 0.232 0.243
F 0.388 0.607 0.001
F 0.286 0.564 0.416
F 0.623 0.204 0.355
F 0.176 0.023 0.354
F 0.449 0.637 0.293
F 0.370 0.122 0.469
F 0.931 0.305 0.449
F 0.901 0.688 0.995
F 0.931 0.149 0.249
F 0.677 0.918 0.676
F 0.183 0.762 0.599
F 0.732 0.584 0.598
F 0.999 0.181 0.543
F 0.779 0.498 0.721
F 0.311 0.656 0.713
F 0.378 0.130 0.744
F 0.488 0.684 0.492
F 0.198 0.490 0.923
F 0.558 0.116 0.859
F 0.109 0.928 0.858
F 0.446 0.518 0.802
F 0.304 0.040 0.973
F 0.863 0.214 0.951
F 0.002 0.774 0.486
F 0.863 0.054 0.752
Sn has 3 or 4 O/F at 2.10–2.54 Å (uncounted ones from 2.60); B has 4 O/F at 1.38–1.46 Å.
Volume 13.51 Å³/atom. Energy +3.9 meV/atom.
By those neighbours, the Sn polyhedra share corners and edges with one another and form isolated groups and chains; the B polyhedra share corners with one another and form isolated groups. All the bonds between cations and anions together form chains.

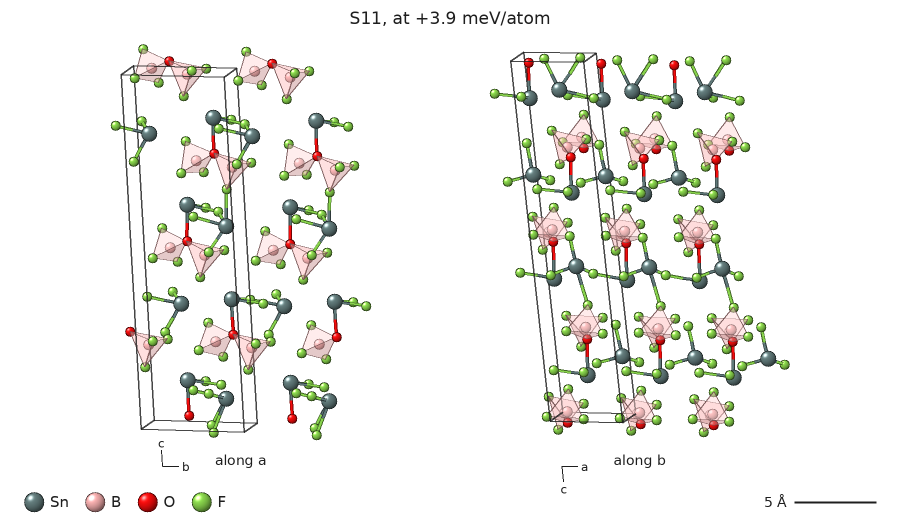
S11, at +3.9 meV/atom, seen along a (left) and along b (right), with its conventional cell outlined. Polyhedra are drawn round B.

S12, with 52 atoms in the cell that was calculated:
P1; a 4.736, b 6.484, c 23.424, α 84.8, β 85.9, γ 83.5
Sn 0.573 0.950 0.185
Sn 0.130 0.844 0.063
Sn 0.873 0.522 0.441
Sn 0.429 0.418 0.318
Sn 0.534 0.949 0.682
Sn 0.091 0.843 0.560
Sn 0.976 0.527 0.939
Sn 0.547 0.416 0.818
B 0.065 0.511 0.176
B 0.340 0.387 0.085
B 0.662 0.981 0.418
B 0.936 0.855 0.327
B 0.037 0.512 0.674
B 0.302 0.385 0.583
B 0.696 0.979 0.920
B 0.943 0.854 0.826
O 0.157 0.540 0.116
O 0.845 0.827 0.388
O 0.118 0.538 0.613
O 0.874 0.826 0.887
F 0.988 0.953 0.144
F 0.518 0.865 0.101
F 0.777 0.603 0.183
F 0.186 0.244 0.062
F 0.547 0.276 0.119
F 0.227 0.616 0.210
F 0.077 0.305 0.197
F 0.474 0.499 0.038
F 0.015 0.414 0.359
F 0.484 0.502 0.403
F 0.455 0.090 0.384
F 0.774 0.749 0.294
F 0.224 0.764 0.320
F 0.815 0.123 0.441
F 0.527 0.868 0.465
F 0.924 0.061 0.306
F 0.950 0.953 0.642
F 0.481 0.862 0.599
F 0.749 0.604 0.683
F 0.150 0.242 0.560
F 0.509 0.275 0.617
F 0.206 0.617 0.706
F 0.046 0.306 0.695
F 0.438 0.498 0.536
F 0.421 0.513 0.901
F 0.497 0.100 0.886
F 0.914 0.061 0.804
F 0.219 0.766 0.813
F 0.947 0.413 0.858
F 0.860 0.112 0.944
F 0.554 0.868 0.965
F 0.756 0.749 0.796
Sn has 3 or 4 O/F at 2.11–2.50 Å (uncounted ones from 2.60); B has 4 O/F at 1.38–1.47 Å.
Volume 13.66 Å³/atom. Energy +4.1 meV/atom.
By those neighbours, the Sn polyhedra share corners with one another and form chains; the B polyhedra share corners with one another and form isolated groups. All the bonds between cations and anions together form sheets.

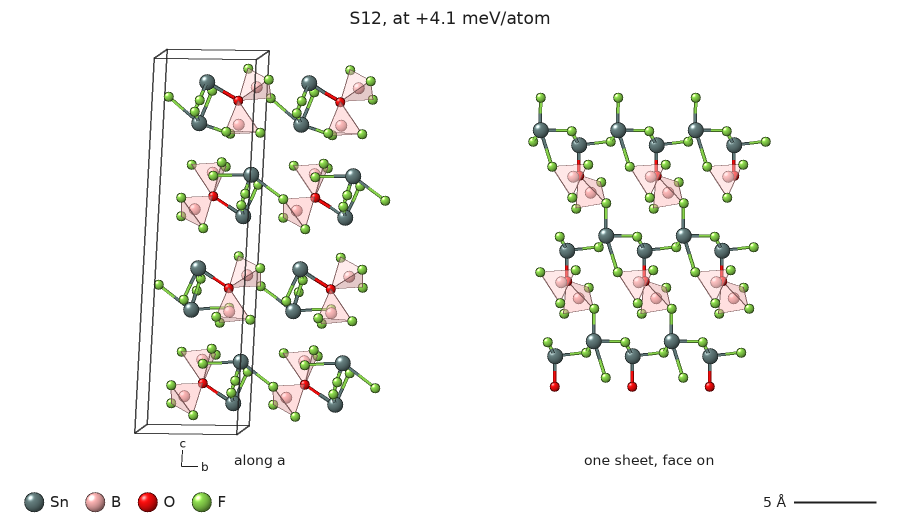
S12, at +4.1 meV/atom, seen along a (left) and as one sheet, face on (right), with its conventional cell outlined. Polyhedra are drawn round B.

S13, with 26 atoms in the cell that was calculated:
Pc; a 7.185, b 5.037, c 10.413, α 90.0, β 108.9, γ 90.0
Sn 2a 0.254 0.519 0.237
Sn 2a 0.846 0.020 0.276
B 2a 0.336 0.070 0.987
B 2a 0.613 0.608 0.501
O 2a 0.409 0.305 0.938
F 2a 0.131 0.896 0.465
F 2a 0.739 0.164 0.042
F 2a 0.638 0.542 0.116
F 2a 0.362 0.848 0.915
F 2a 0.426 0.970 0.625
F 2a 0.672 0.528 0.904
F 2a 0.014 0.374 0.296
F 2a 0.061 0.861 0.200
Sn has 3 or 4 O/F at 2.11–2.42 Å; B has 4 O/F at 1.38–1.47 Å.
Volume 13.71 Å³/atom. Energy +4.1 meV/atom.
By those neighbours, the Sn polyhedra share corners with one another and form chains; the B polyhedra share corners with one another and form isolated groups. All the bonds between cations and anions together form sheets.

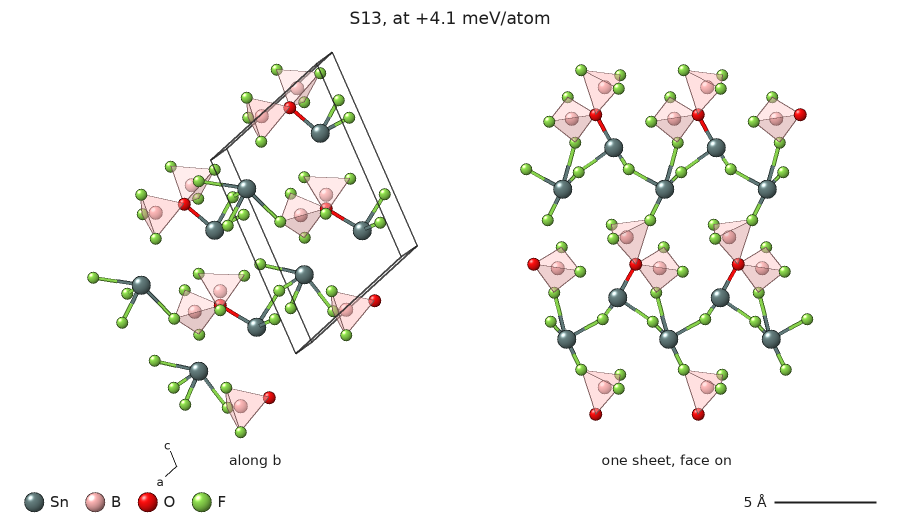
S13, at +4.1 meV/atom, seen along b (left) and as one sheet, face on (right), with its conventional cell outlined. Polyhedra are drawn round B.

S14, with 26 atoms in the cell that was calculated:
P1; a 4.790, b 6.770, c 12.087, α 87.2, β 78.6, γ 69.3
Sn 0.461 0.593 0.367
Sn 0.890 0.908 0.186
Sn 0.301 0.092 0.868
Sn 0.739 0.406 0.686
B 0.259 0.102 0.403
B 0.107 0.374 0.075
B 0.958 0.601 0.903
B 0.171 0.873 0.575
O 0.295 0.900 0.456
O 0.074 0.400 0.957
F 0.844 0.367 0.144
F 0.548 0.098 0.340
F 0.533 0.780 0.225
F 0.019 0.706 0.324
F 0.345 0.178 0.077
F 0.162 0.269 0.482
F 0.063 0.144 0.328
F 0.189 0.535 0.113
F 0.372 0.865 0.644
F 0.185 0.643 0.827
F 0.184 0.278 0.725
F 0.674 0.204 0.824
F 0.126 0.677 0.577
F 0.811 0.768 0.981
F 0.735 0.595 0.841
F 0.890 0.033 0.613
Sn has 3 or 4 O/F at 2.13–2.53 Å; B has 4 O/F at 1.38–1.46 Å.
Volume 13.82 Å³/atom. Energy +4.5 meV/atom.
By those neighbours, the Sn polyhedra share corners with one another and form chains; the B polyhedra share corners with one another and form isolated groups. All the bonds between cations and anions together form sheets.

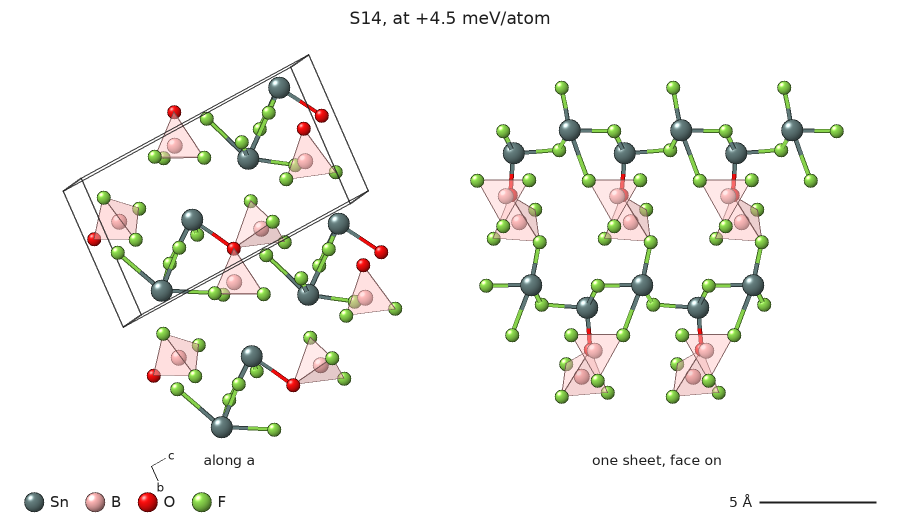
S14, at +4.5 meV/atom, seen along a (left) and as one sheet, face on (right), with its conventional cell outlined. Polyhedra are drawn round B.

S15, with 39 atoms in the cell that was calculated:
P1; a 4.655, b 11.135, c 11.419, α 63.7, β 88.8, γ 79.9
Sn 0.334 0.947 0.145
Sn 0.617 0.698 0.524
Sn 0.822 0.287 0.475
Sn 0.821 0.030 0.857
Sn 0.140 0.615 0.810
Sn 0.303 0.358 0.190
B 0.142 0.571 0.320
B 0.670 0.991 0.432
B 0.439 0.907 0.657
B 0.534 0.324 0.764
B 0.810 0.240 0.988
B 0.342 0.657 0.090
O 0.559 0.888 0.546
O 0.727 0.222 0.876
O 0.235 0.555 0.205
F 0.048 0.660 0.610
F 0.883 0.514 0.361
F 0.833 0.067 0.467
F 0.349 0.499 0.426
F 0.444 0.080 0.340
F 0.925 0.949 0.063
F 0.074 0.706 0.297
F 0.852 0.919 0.375
F 0.411 0.001 0.944
F 0.185 0.845 0.691
F 0.689 0.414 0.669
F 0.635 0.841 0.767
F 0.306 0.397 0.802
F 0.240 0.286 0.394
F 0.357 0.043 0.628
F 0.416 0.251 0.709
F 0.726 0.335 0.276
F 0.111 0.178 0.027
F 0.496 0.737 0.124
F 0.654 0.173 0.096
F 0.118 0.743 0.996
F 0.559 0.624 0.729
F 0.779 0.376 0.960
F 0.530 0.585 0.035
Sn has 3 or 4 O/F at 2.13–2.48 Å; B has 4 O/F at 1.38–1.46 Å.
Volume 13.37 Å³/atom. Energy +4.5 meV/atom.
By those neighbours, the Sn polyhedra share corners with one another and form chains; the B polyhedra share corners with one another and form isolated groups. All the bonds between cations and anions together form sheets.

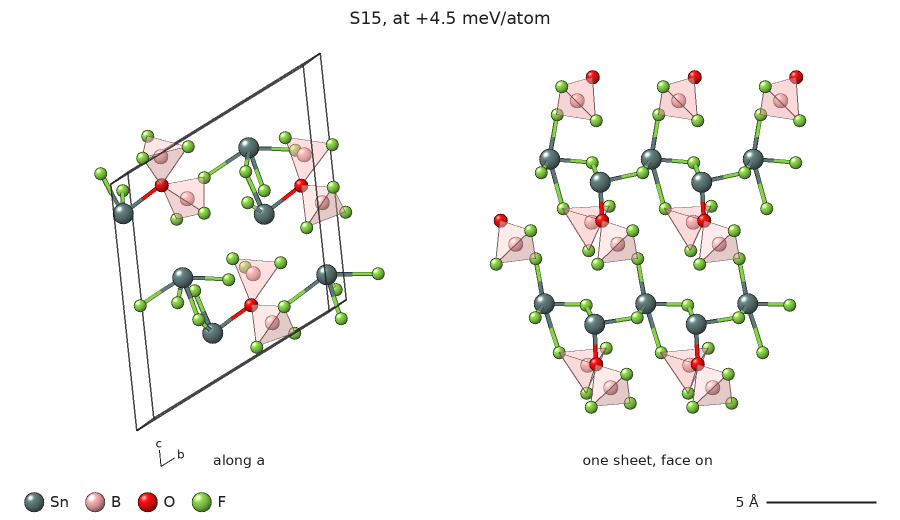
S15, at +4.5 meV/atom, seen along a (left) and as one sheet, face on (right), with its conventional cell outlined. Polyhedra are drawn round B.

S16, with 52 atoms in the cell that was calculated:
P1; a 4.702, b 6.612, c 23.065, α 82.6, β 84.4, γ 85.7
Sn 0.703 0.779 0.684
Sn 0.264 0.670 0.561
Sn 0.039 0.368 0.438
Sn 0.599 0.252 0.315
Sn 0.716 0.794 0.185
Sn 0.276 0.676 0.063
Sn 0.073 0.350 0.935
Sn 0.638 0.221 0.814
B 0.136 0.325 0.178
B 0.430 0.228 0.085
B 0.921 0.810 0.915
B 0.202 0.711 0.823
B 0.149 0.326 0.677
B 0.440 0.221 0.585
B 0.869 0.817 0.414
B 0.169 0.718 0.322
O 0.252 0.373 0.117
O 0.091 0.659 0.884
O 0.254 0.366 0.615
O 0.052 0.672 0.383
F 0.126 0.771 0.644
F 0.653 0.699 0.598
F 0.871 0.442 0.187
F 0.274 0.091 0.062
F 0.633 0.117 0.120
F 0.319 0.377 0.217
F 0.082 0.120 0.192
F 0.574 0.347 0.038
F 0.175 0.271 0.354
F 0.649 0.336 0.401
F 0.725 0.921 0.878
F 0.004 0.682 0.784
F 0.451 0.583 0.811
F 0.088 0.949 0.935
F 0.764 0.708 0.963
F 0.273 0.914 0.812
F 0.140 0.771 0.147
F 0.666 0.707 0.099
F 0.876 0.435 0.686
F 0.290 0.083 0.561
F 0.637 0.112 0.621
F 0.330 0.397 0.713
F 0.109 0.121 0.695
F 0.591 0.341 0.538
F 0.513 0.294 0.901
F 0.669 0.927 0.379
F 0.217 0.923 0.308
F 0.436 0.604 0.314
F 0.035 0.283 0.849
F 0.022 0.954 0.438
F 0.720 0.697 0.461
F 0.989 0.660 0.283
Sn has 3 or 4 O/F at 2.10–2.50 Å; B has 4 O/F at 1.38–1.46 Å.
Volume 13.58 Å³/atom. Energy +4.6 meV/atom.
By those neighbours, the Sn polyhedra share corners with one another and form chains; the B polyhedra share corners with one another and form isolated groups. All the bonds between cations and anions together form sheets.

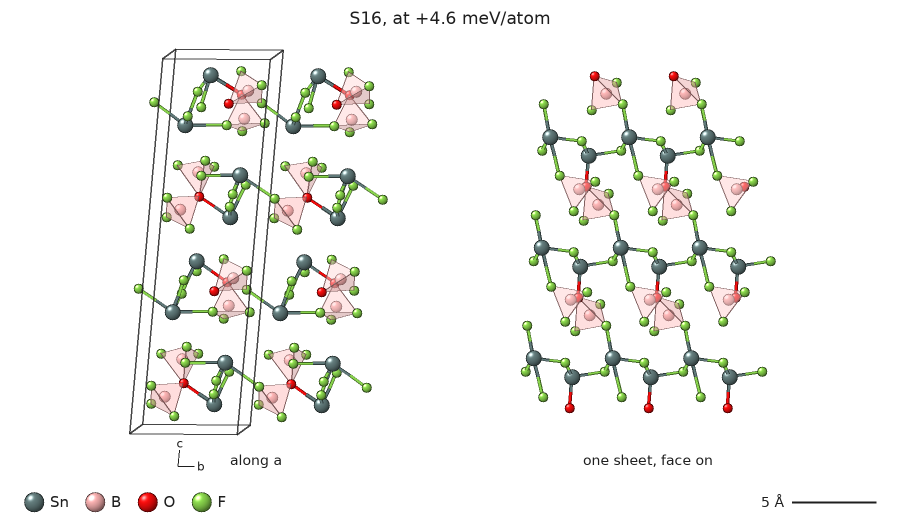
S16, at +4.6 meV/atom, seen along a (left) and as one sheet, face on (right), with its conventional cell outlined. Polyhedra are drawn round B.

S17, with 52 atoms in the cell that was calculated:
P1; a 4.748, b 6.572, c 23.161, α 83.6, β 85.5, γ 84.0
Sn 0.570 0.788 0.185
Sn 0.129 0.684 0.062
Sn 0.853 0.353 0.442
Sn 0.412 0.250 0.319
Sn 0.522 0.773 0.686
Sn 0.078 0.667 0.563
Sn 0.926 0.352 0.935
Sn 0.484 0.218 0.815
B 0.044 0.349 0.177
B 0.320 0.231 0.084
B 0.653 0.807 0.419
B 0.933 0.688 0.327
B 0.001 0.329 0.678
B 0.272 0.213 0.586
B 0.768 0.814 0.916
B 0.043 0.711 0.825
O 0.140 0.382 0.115
O 0.835 0.656 0.388
O 0.086 0.362 0.617
O 0.942 0.661 0.886
F 0.984 0.789 0.144
F 0.514 0.709 0.100
F 0.760 0.444 0.184
F 0.164 0.093 0.062
F 0.525 0.121 0.119
F 0.210 0.445 0.211
F 0.044 0.144 0.197
F 0.454 0.347 0.037
F 0.997 0.248 0.360
F 0.467 0.328 0.404
F 0.450 0.917 0.383
F 0.768 0.592 0.293
F 0.217 0.594 0.321
F 0.806 0.947 0.442
F 0.514 0.693 0.466
F 0.933 0.893 0.307
F 0.936 0.773 0.645
F 0.465 0.688 0.601
F 0.722 0.432 0.689
F 0.123 0.072 0.563
F 0.476 0.105 0.622
F 0.181 0.414 0.711
F 0.986 0.123 0.698
F 0.410 0.329 0.539
F 0.356 0.294 0.901
F 0.569 0.923 0.879
F 0.108 0.915 0.815
F 0.293 0.581 0.813
F 0.870 0.286 0.849
F 0.929 0.954 0.936
F 0.619 0.714 0.963
F 0.843 0.685 0.786
Sn has 3 or 4 O/F at 2.11–2.52 Å (uncounted ones from 2.61); B has 4 O/F at 1.38–1.47 Å.
Volume 13.70 Å³/atom. Energy +4.7 meV/atom.
By those neighbours, the Sn polyhedra share corners with one another and form chains; the B polyhedra share corners with one another and form isolated groups. All the bonds between cations and anions together form sheets.

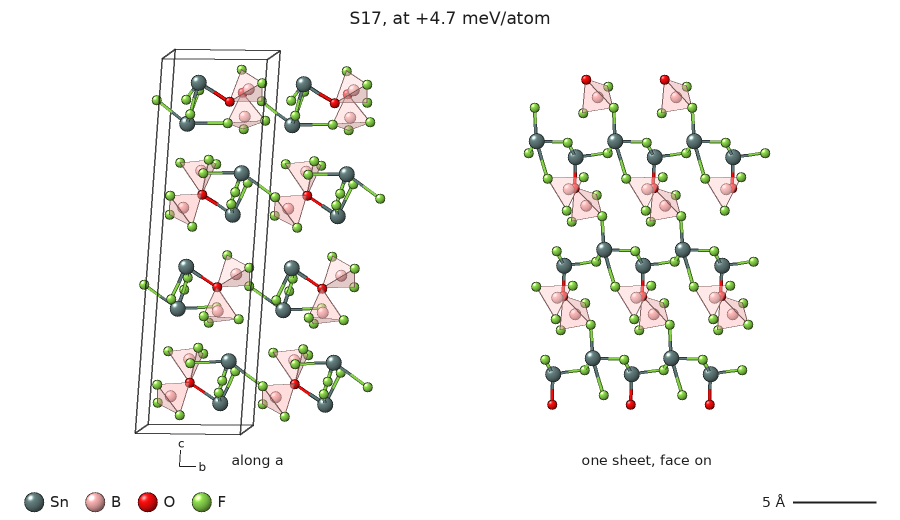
S17, at +4.7 meV/atom, seen along a (left) and as one sheet, face on (right), with its conventional cell outlined. Polyhedra are drawn round B.

S18, with 52 atoms in the cell that was calculated:
P1; a 4.691, b 6.603, c 22.817, α 84.3, β 84.9, γ 83.7
Sn 0.375 0.870 0.194
Sn 0.052 0.768 0.069
Sn 0.851 0.348 0.442
Sn 0.424 0.246 0.317
Sn 0.493 0.787 0.690
Sn 0.058 0.669 0.565
Sn 0.896 0.379 0.943
Sn 0.461 0.242 0.821
B 0.157 0.322 0.171
B 0.428 0.193 0.076
B 0.641 0.801 0.418
B 0.916 0.670 0.324
B 0.973 0.337 0.682
B 0.253 0.218 0.588
B 0.725 0.837 0.924
B 0.006 0.730 0.830
O 0.333 0.168 0.138
O 0.822 0.646 0.386
O 0.066 0.369 0.620
O 0.901 0.683 0.892
F 0.963 0.850 0.157
F 0.462 0.758 0.109
F 0.962 0.442 0.136
F 0.260 0.085 0.043
F 0.713 0.109 0.067
F 0.326 0.451 0.195
F 0.013 0.213 0.219
F 0.402 0.396 0.053
F 0.995 0.237 0.359
F 0.459 0.324 0.404
F 0.438 0.911 0.382
F 0.757 0.564 0.291
F 0.209 0.581 0.317
F 0.800 0.938 0.441
F 0.499 0.691 0.466
F 0.910 0.872 0.301
F 0.918 0.779 0.649
F 0.449 0.695 0.603
F 0.692 0.443 0.692
F 0.102 0.078 0.565
F 0.458 0.110 0.624
F 0.152 0.418 0.717
F 0.952 0.133 0.701
F 0.396 0.329 0.541
F 0.337 0.326 0.909
F 0.526 0.948 0.887
F 0.070 0.931 0.820
F 0.262 0.600 0.818
F 0.856 0.303 0.856
F 0.890 0.974 0.945
F 0.572 0.739 0.972
F 0.807 0.698 0.791
Sn has 3 or 4 O/F at 2.12–2.54 Å (uncounted ones from 2.57); B has 4 O/F at 1.38–1.47 Å.
Volume 13.40 Å³/atom. Energy +4.8 meV/atom.

S19, with 52 atoms in the cell that was calculated:
P1; a 4.753, b 6.809, c 22.338, α 89.6, β 84.4, γ 78.8
Sn 0.557 0.789 0.087
Sn 0.151 0.359 0.121
Sn 0.000 0.324 0.336
Sn 0.605 0.896 0.369
Sn 0.661 0.870 0.571
Sn 0.246 0.455 0.620
Sn 0.918 0.245 0.839
Sn 0.519 0.821 0.877
B 0.683 0.076 0.234
B 0.592 0.715 0.248
B 0.235 0.602 0.479
B 0.126 0.256 0.497
B 0.589 0.997 0.741
B 0.513 0.635 0.753
B 0.120 0.539 0.987
B 0.037 0.179 0.000
O 0.112 0.362 0.023
O 0.649 0.903 0.270
O 0.207 0.438 0.519
O 0.561 0.824 0.777
F 0.735 0.034 0.173
F 0.981 0.666 0.112
F 0.544 0.480 0.104
F 0.913 0.087 0.049
F 0.846 0.579 0.230
F 0.420 0.745 0.200
F 0.445 0.233 0.245
F 0.335 0.635 0.004
F 0.276 0.551 0.419
F 0.618 0.203 0.358
F 0.167 0.021 0.358
F 0.448 0.633 0.297
F 0.368 0.120 0.472
F 0.927 0.298 0.454
F 0.853 0.680 0.998
F 0.928 0.148 0.252
F 0.637 0.949 0.680
F 0.079 0.753 0.602
F 0.637 0.570 0.599
F 0.004 0.166 0.548
F 0.765 0.518 0.726
F 0.303 0.665 0.712
F 0.350 0.152 0.751
F 0.460 0.692 0.493
F 0.164 0.499 0.926
F 0.534 0.128 0.863
F 0.081 0.942 0.862
F 0.417 0.533 0.804
F 0.284 0.048 0.976
F 0.843 0.224 0.957
F 0.978 0.757 0.487
F 0.834 0.072 0.756
Sn has 3 or 5 O/F at 2.09–2.57 Å (uncounted ones from 2.58); B has 4 O/F at 1.38–1.47 Å.
Volume 13.57 Å³/atom. Energy +4.8 meV/atom.

S20, with 26 atoms in the cell that was calculated:
P-1; a 4.689, b 6.495, c 12.274, α 77.5, β 79.9, γ 85.9
Sn 2i 0.625 0.807 0.868
Sn 2i 0.236 0.743 0.627
B 2i 0.103 0.373 0.851
B 2i 0.453 0.294 0.675
O 2i 0.237 0.425 0.732
F 2i 0.063 0.830 0.785
F 2i 0.610 0.770 0.700
F 2i 0.816 0.463 0.860
F 2i 0.328 0.169 0.618
F 2i 0.616 0.163 0.751
F 2i 0.251 0.464 0.917
F 2i 0.088 0.159 0.894
F 2i 0.638 0.434 0.595
Sn has 3 or 4 O/F at 2.13–2.45 Å; B has 4 O/F at 1.38–1.46 Å.
Volume 13.81 Å³/atom. Energy +4.9 meV/atom.

S21, with 52 atoms in the cell that was calculated:
P1; a 4.609, b 6.544, c 22.844, α 85.5, β 87.2, γ 85.8
Sn 0.124 0.555 0.061
Sn 0.248 0.955 0.189
Sn 0.604 0.062 0.314
Sn 0.774 0.437 0.435
Sn 0.229 0.547 0.559
Sn 0.287 0.926 0.683
Sn 0.661 0.036 0.807
Sn 0.670 0.428 0.937
B 0.742 0.112 0.054
B 0.456 0.503 0.212
B 0.199 0.638 0.306
B 0.000 0.990 0.460
B 0.726 0.121 0.552
B 0.506 0.479 0.707
B 0.235 0.608 0.801
B 0.490 0.991 0.965
O 0.295 0.661 0.245
O 0.821 0.143 0.491
O 0.332 0.632 0.739
O 0.645 0.139 0.994
F 0.715 0.543 0.021
F 0.672 0.980 0.225
F 0.547 0.208 0.093
F 0.268 0.373 0.190
F 0.655 0.384 0.247
F 0.011 0.206 0.056
F 0.786 0.905 0.073
F 0.604 0.606 0.165
F 0.181 0.069 0.274
F 0.185 0.472 0.471
F 0.911 0.719 0.313
F 0.830 0.853 0.435
F 0.201 0.879 0.496
F 0.370 0.750 0.341
F 0.218 0.435 0.329
F 0.148 0.099 0.413
F 0.661 0.554 0.518
F 0.719 0.954 0.718
F 0.433 0.209 0.558
F 0.331 0.345 0.682
F 0.704 0.362 0.743
F 0.890 0.231 0.587
F 0.728 0.919 0.575
F 0.653 0.588 0.661
F 0.227 0.043 0.768
F 0.232 0.490 0.971
F 0.947 0.690 0.807
F 0.684 0.851 0.937
F 0.302 0.884 0.004
F 0.404 0.723 0.835
F 0.256 0.406 0.824
F 0.331 0.106 0.921
Sn has 3 to 5 O/F at 2.13–2.57 Å (uncounted ones from 2.59); B has 4 O/F at 1.38–1.46 Å.
Volume 13.16 Å³/atom. Energy +4.9 meV/atom.

S22, with 13 atoms in the cell that was calculated:
P1; a 4.588, b 6.546, c 6.697, α 62.2, β 71.6, γ 84.4
Sn 0.728 0.331 0.269
Sn 0.382 0.697 0.766
B 0.147 0.774 0.235
B 0.064 0.101 0.851
O 0.177 0.877 0.985
F 0.222 0.406 0.100
F 0.786 0.602 0.914
F 0.420 0.673 0.273
F 0.289 0.280 0.752
F 0.799 0.148 0.993
F 0.912 0.591 0.371
F 0.075 0.930 0.327
F 0.000 0.090 0.664
Sn has 3 or 5 O/F at 2.11–2.56 Å (uncounted ones from 2.63); B has 4 O/F at 1.38–1.47 Å.
Volume 12.97 Å³/atom. Energy +4.9 meV/atom.

S23, with 26 atoms in the cell that was calculated:
P21; a 6.735, b 7.480, c 7.448, α 90.0, β 104.9, γ 90.0
Sn 2a 0.632 0.979 0.417
Sn 2a 0.374 0.912 0.920
B 2a 0.909 0.502 0.519
B 2a 0.926 0.023 0.134
O 2a 0.912 0.988 0.323
F 2a 0.780 0.352 0.503
F 2a 0.883 0.207 0.088
F 2a 0.876 0.491 0.881
F 2a 0.017 0.013 0.640
F 2a 0.209 0.154 0.470
F 2a 0.218 0.422 0.993
F 2a 0.472 0.656 0.818
F 2a 0.501 0.802 0.189
Sn has 3 O/F at 2.13–2.30 Å; B has 4 O/F at 1.39–1.46 Å.
Volume 13.95 Å³/atom. Energy +4.9 meV/atom.

S24, with 26 atoms in the cell that was calculated:
P1; a 4.628, b 6.543, c 11.447, α 84.8, β 90.0, γ 89.9
Sn 0.091 0.887 0.869
Sn 0.451 0.387 0.369
Sn 0.948 0.505 0.616
Sn 0.594 0.005 0.116
B 0.271 0.444 0.925
B 0.272 0.944 0.425
B 0.539 0.065 0.605
B 0.004 0.566 0.105
O 0.111 0.595 0.985
O 0.432 0.095 0.486
F 0.032 0.437 0.441
F 0.009 0.998 0.037
F 0.976 0.360 0.144
F 0.568 0.860 0.644
F 0.423 0.556 0.834
F 0.120 0.056 0.334
F 0.467 0.333 0.000
F 0.077 0.833 0.500
F 0.817 0.159 0.610
F 0.725 0.660 0.110
F 0.458 0.808 0.375
F 0.086 0.308 0.875
F 0.363 0.162 0.682
F 0.179 0.663 0.182
F 0.532 0.498 0.538
F 0.510 0.937 0.941
Sn has 3 or 4 O/F at 2.13–2.49 Å; B has 4 O/F at 1.39–1.46 Å.
Volume 13.28 Å³/atom. Energy +5.0 meV/atom.

S25, with 52 atoms in the cell that was calculated:
P1; a 4.708, b 6.479, c 23.746, α 82.3, β 84.5, γ 84.6
Sn 0.469 0.127 0.184
Sn 0.990 0.350 0.064
Sn 0.842 0.369 0.440
Sn 0.375 0.568 0.319
Sn 0.007 0.757 0.681
Sn 0.542 0.956 0.559
Sn 0.538 0.990 0.935
Sn 0.075 0.199 0.814
B 0.870 0.578 0.176
B 0.647 0.763 0.085
B 0.070 0.931 0.417
B 0.865 0.127 0.327
B 0.529 0.200 0.672
B 0.314 0.394 0.582
B 0.785 0.565 0.912
B 0.553 0.753 0.822
O 0.833 0.599 0.115
O 0.907 0.105 0.387
O 0.477 0.219 0.612
O 0.607 0.733 0.882
F 0.890 0.159 0.142
F 0.398 0.283 0.101
F 0.140 0.482 0.186
F 0.808 0.917 0.054
F 0.446 0.858 0.124
F 0.665 0.447 0.207
F 0.834 0.767 0.198
F 0.500 0.673 0.048
F 0.261 0.421 0.402
F 0.764 0.543 0.359
F 0.299 0.849 0.382
F 0.583 0.224 0.319
F 0.056 0.259 0.295
F 0.900 0.770 0.441
F 0.177 0.010 0.463
F 0.886 0.939 0.305
F 0.620 0.784 0.640
F 0.123 0.902 0.597
F 0.812 0.104 0.678
F 0.485 0.555 0.559
F 0.085 0.476 0.617
F 0.341 0.066 0.705
F 0.506 0.389 0.693
F 0.207 0.315 0.537
F 0.956 0.055 0.898
F 0.461 0.171 0.855
F 0.001 0.480 0.875
F 0.270 0.849 0.817
F 0.740 0.886 0.789
F 0.624 0.405 0.940
F 0.912 0.654 0.953
F 0.574 0.564 0.801
Sn has 3 or 4 O/F at 2.12–2.50 Å; B has 4 O/F at 1.38–1.47 Å.
Volume 13.70 Å³/atom. Energy +5.0 meV/atom.

S26, with 52 atoms in the cell that was calculated:
P1; a 4.605, b 6.542, c 22.842, α 85.5, β 88.3, γ 85.9
Sn 0.239 0.552 0.062
Sn 0.230 0.961 0.193
Sn 0.599 0.067 0.319
Sn 0.777 0.440 0.439
Sn 0.245 0.550 0.564
Sn 0.311 0.926 0.687
Sn 0.785 0.041 0.811
Sn 0.680 0.427 0.940
B 0.736 0.115 0.057
B 0.442 0.509 0.217
B 0.190 0.643 0.311
B 0.006 0.993 0.464
B 0.740 0.123 0.557
B 0.529 0.481 0.713
B 0.253 0.608 0.804
B 0.492 0.990 0.967
O 0.280 0.666 0.250
O 0.831 0.146 0.495
O 0.351 0.633 0.743
O 0.641 0.139 0.997
F 0.687 0.541 0.024
F 0.659 0.986 0.230
F 0.533 0.225 0.094
F 0.256 0.378 0.194
F 0.644 0.392 0.253
F 0.003 0.202 0.061
F 0.759 0.912 0.080
F 0.585 0.614 0.170
F 0.171 0.074 0.278
F 0.192 0.475 0.476
F 0.903 0.725 0.318
F 0.834 0.855 0.440
F 0.211 0.882 0.501
F 0.366 0.755 0.346
F 0.210 0.440 0.334
F 0.150 0.103 0.418
F 0.674 0.556 0.522
F 0.725 0.965 0.724
F 0.447 0.211 0.562
F 0.361 0.342 0.687
F 0.734 0.370 0.749
F 0.907 0.234 0.592
F 0.744 0.921 0.579
F 0.673 0.591 0.666
F 0.210 0.043 0.770
F 0.227 0.482 0.973
F 0.961 0.698 0.809
F 0.690 0.849 0.941
F 0.301 0.881 0.005
F 0.417 0.715 0.841
F 0.253 0.405 0.826
F 0.333 0.101 0.922
Sn has 3 to 5 O/F at 2.13–2.56 Å (uncounted ones from 2.61); B has 4 O/F at 1.38–1.46 Å.
Volume 13.15 Å³/atom. Energy +5.1 meV/atom.

S27, with 26 atoms in the cell that was calculated:
P1; a 4.666, b 6.496, c 11.712, α 85.0, β 86.9, γ 83.8
Sn 0.522 0.775 0.362
Sn 0.070 0.667 0.119
Sn 0.855 0.345 0.876
Sn 0.494 0.241 0.633
B 0.022 0.338 0.347
B 0.289 0.211 0.164
B 0.634 0.804 0.833
B 0.900 0.676 0.650
O 0.107 0.364 0.226
O 0.810 0.650 0.771
F 0.944 0.778 0.283
F 0.471 0.690 0.194
F 0.731 0.429 0.362
F 0.130 0.070 0.118
F 0.499 0.100 0.233
F 0.190 0.444 0.412
F 0.033 0.132 0.389
F 0.425 0.324 0.072
F 0.435 0.328 0.805
F 0.928 0.236 0.710
F 0.431 0.923 0.764
F 0.186 0.591 0.635
F 0.728 0.566 0.584
F 0.799 0.940 0.881
F 0.492 0.694 0.924
F 0.871 0.881 0.605
Sn has 3 or 4 O/F at 2.12–2.50 Å (uncounted ones from 2.56); B has 4 O/F at 1.38–1.45 Å.
Volume 13.51 Å³/atom. Energy +5.2 meV/atom.

S93, with 26 atoms in the cell that was calculated:
P1; a 4.726, b 7.183, c 11.532, α 86.6, β 79.6, γ 70.9
Sn 0.764 0.321 0.381
Sn 0.050 0.595 0.595
Sn 0.902 0.887 0.095
Sn 0.343 0.160 0.881
B 0.047 0.089 0.611
B 0.394 0.394 0.111
B 0.499 0.530 0.903
B 0.290 0.952 0.404
O 0.408 0.388 0.983
O 0.056 0.094 0.484
F 0.281 0.930 0.642
F 0.771 0.079 0.671
F 0.296 0.757 0.434
F 0.578 0.965 0.402
F 0.461 0.488 0.791
F 0.799 0.519 0.901
F 0.469 0.553 0.142
F 0.607 0.215 0.146
F 0.205 0.046 0.053
F 0.772 0.002 0.934
F 0.511 0.437 0.553
F 0.035 0.480 0.433
F 0.108 0.404 0.170
F 0.081 0.268 0.646
F 0.211 0.994 0.291
F 0.309 0.725 0.934
Sn has 3 or 4 O/F at 2.08–2.46 Å; B has 4 O/F at 1.38–1.46 Å.
Volume 13.99 Å³/atom. Energy +8.7 meV/atom.
By those neighbours, the Sn polyhedra share corners with one another and form chains; the B polyhedra share corners with one another and form isolated groups. All the bonds between cations and anions together form sheets.

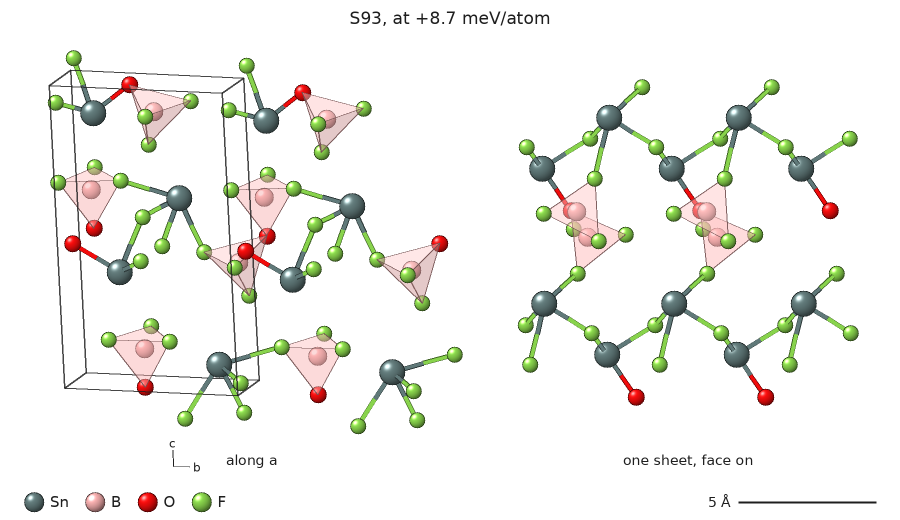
S93, at +8.7 meV/atom, seen along a (left) and as one sheet, face on (right), with its conventional cell outlined. Polyhedra are drawn round B.

S108, with 26 atoms in the cell that was calculated:
P-1; a 7.047, b 7.419, c 7.679, α 91.9, β 100.9, γ 104.1
Sn 2i 0.917 0.228 0.763
Sn 2i 0.355 0.657 0.716
B 2i 0.325 0.149 0.855
B 2i 0.266 0.219 0.530
O 2i 0.202 0.199 0.698
F 2i 0.509 0.279 0.905
F 2i 0.218 0.146 0.992
F 2i 0.278 0.405 0.483
F 2i 0.135 0.100 0.392
F 2i 0.543 0.811 0.456
F 2i 0.850 0.275 0.490
F 2i 0.092 0.517 0.798
F 2i 0.356 0.971 0.827
Sn has 3 or 4 O/F at 2.10–2.45 Å; B has 4 O/F at 1.39–1.46 Å.
Volume 14.65 Å³/atom. Energy +9.4 meV/atom.
By those neighbours, the Sn polyhedra share corners with one another and form isolated groups; the B polyhedra share corners with one another and form isolated groups. All the bonds between cations and anions together form chains.

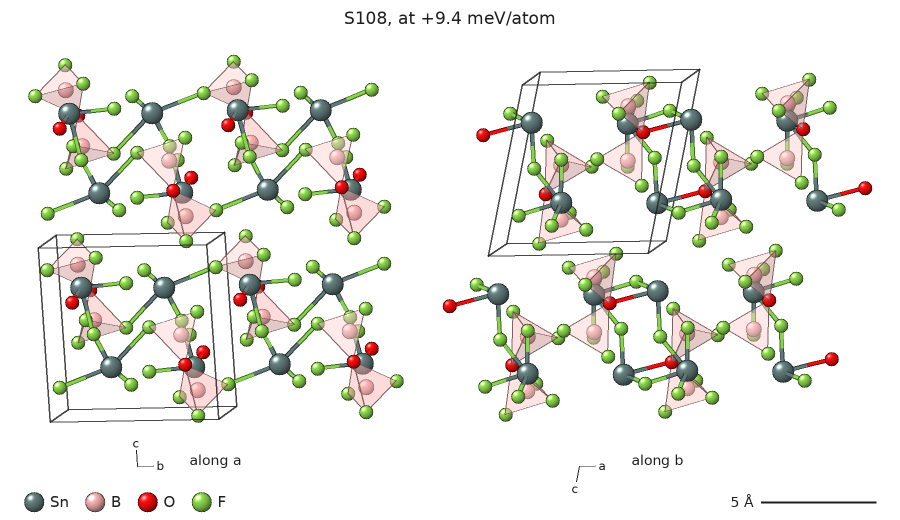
S108, at +9.4 meV/atom, seen along a (left) and along b (right), with its conventional cell outlined. Polyhedra are drawn round B.

S195, with 26 atoms in the cell that was calculated:
P1; a 6.631, b 7.339, c 8.121, α 90.0, β 72.7, γ 89.8
Sn 0.119 0.447 0.362
Sn 0.397 0.946 0.129
Sn 0.113 0.925 0.614
Sn 0.404 0.424 0.877
B 0.550 0.175 0.441
B 0.564 0.913 0.642
B 0.953 0.414 0.849
B 0.966 0.677 0.048
O 0.066 0.524 0.942
O 0.451 0.023 0.548
F 0.351 0.540 0.128
F 0.918 0.630 0.226
F 0.598 0.128 0.264
F 0.165 0.040 0.363
F 0.755 0.847 0.538
F 0.221 0.699 0.438
F 0.732 0.229 0.475
F 0.409 0.325 0.468
F 0.598 0.012 0.780
F 0.427 0.767 0.713
F 0.091 0.267 0.779
F 0.917 0.511 0.711
F 0.106 0.826 0.022
F 0.784 0.731 0.014
F 0.295 0.200 0.053
F 0.763 0.348 0.954
Sn has 3 or 4 O/F at 2.13–2.50 Å; B has 4 O/F at 1.37–1.45 Å.
Volume 14.51 Å³/atom. Energy +12.8 meV/atom.
By those neighbours, the Sn polyhedra share corners with one another and form chains; the B polyhedra share corners with one another and form isolated groups. All the bonds between cations and anions together form chains.

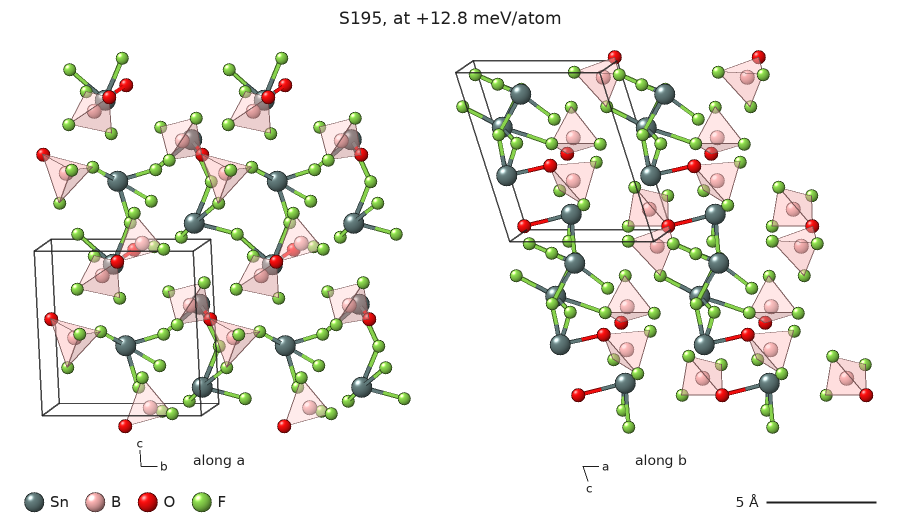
S195, at +12.8 meV/atom, seen along a (left) and along b (right), with its conventional cell outlined. Polyhedra are drawn round B.

The lowest state's formation energy from the elements is -2.712 eV per atom. It lies at -1.1 meV/atom against the lowest mixture of the competing phases that were tried. At 0 K in this potential, Sn2B2OF8 is stable against decomposition into Sn2BF7, SnB2F8 and SnB2O3F2. In this potential, at 100 K Sn2B2OF8 is within 5 meV/atom of Sn2BF7, SnB2F8 and SnB2O3F2, which is taken as too close to call; at 200 K it is within 5 meV/atom of Sn2BF7, SnB2F8 and SnB5O7F3, which is taken as too close to call; at 300 and 450 K it is unstable, and would split into Sn2BF7, SnB2O3F2 and BF3 gas; at 600 K it is unstable, and would split into Sn3BF9, SnB2O3F2 and BF3 gas; at 750 and 900 K it is unstable, and would split into Sn2OF2 and BF3 gas.
